# Powder patterns and thermal motion: MnAg2B12O21, polymorph S1

DFT here is VASP in r²SCAN+rVV10.

The nominal charges in MnAg2B12O21 are Mn +2, Ag +2, B +3 and O -2.

The phonons here are calculated in the learned interatomic potential that was used for the structure search.

A powder pattern is how a laboratory would recognise the phase. The lines' places follow from the cell by Bragg's law, λ = 2d sin θ, and their strengths from the structure factor F = Σ f·exp(−2π² g·U·g)·exp(2πi g·r), summed over the atoms. Here g is the reciprocal vector of length 1/d, r an atom's place, U its tensor of mean square displacements, and f its scattering strength. For X-rays f starts at the atomic number and falls with sin θ/λ, and for neutrons it's a fixed length, which doesn't grow with the atomic number. Both come from standard tables for neutral, natural atoms. The wavelength is set to λ = 1.5406 Å (copper Kα₁) throughout.

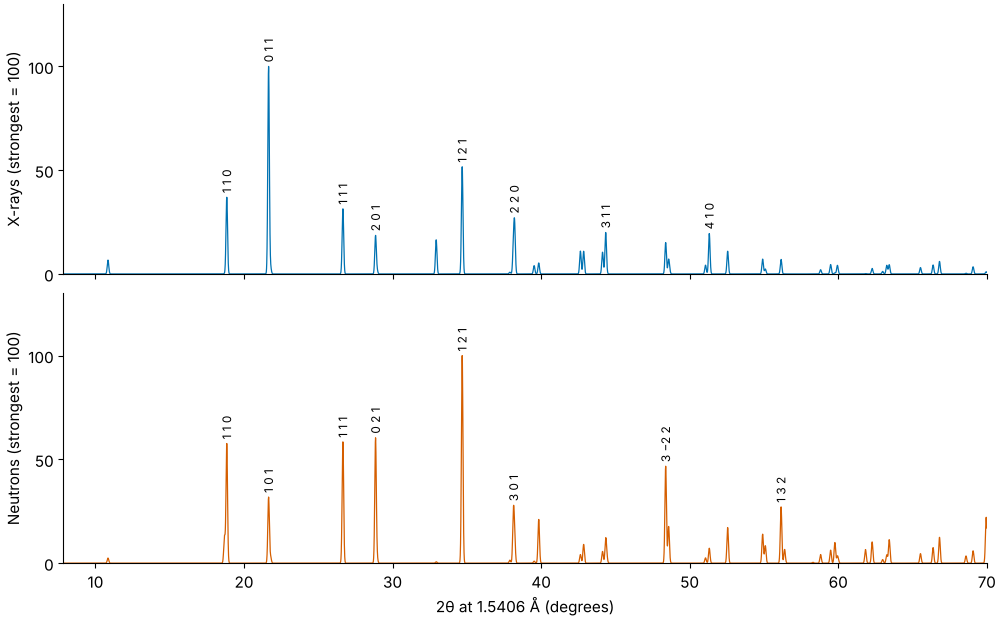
The calculated powder pattern of S1, for X-rays (top) and neutrons (bottom). Lines are given a full width of 0.12°, and some strong peaks are labelled, in the conventional cell of S1, by the reflection that adds the most at their top.

## Polymorph S1

DFT's static cell, in P-3, has a = 9.359, b = 9.359 and c = 4.757 Å, with α = 90.0°, β = 90.0° and γ = 120.0°. The thermal strain comes from the learned potential's phonons in twelve strained cells. To first order it is the elastic compliance times Σ E·γ/V, where E is a mode's energy with its zero-point part, γ its Grüneisen tensor and V the volume. At 300 K that gives 0.57%, 0.57% and −0.26% along a, b and c. The cell then has a = 9.413, b = 9.413 and c = 4.745 Å, with α = 90.0°, β = 90.0° and γ = 120.0°, which is 0.9% larger in volume. The fractional coordinates are left as DFT's.

### Thermal motion

An atom of mass m has U = Σ E·e·e*/(m·ω²), averaged over the mesh's wave vectors and summed over the branches, where E is a mode's energy with its zero-point part and e the atom's part of its eigenvector. These come from the learned potential's harmonic phonons, on a mesh of 12×6×6. A finite mesh misses a little of the longest waves' motion. At 300 K the distinct sites have the following, in Å², with B = 8π²U for the mean.

| Element and Wyckoff letter | x | y | z | Least U | Middle | Greatest | Mean U | B |
| --- | --- | --- | --- | --- | --- | --- | --- | --- |
| B g | 0.1816 | 0.8639 | 0.9610 | 0.0062 | 0.0071 | 0.0129 | 0.0087 | 0.69 |
| B g | 0.5976 | 0.9897 | 0.6999 | 0.0054 | 0.0107 | 0.0182 | 0.0114 | 0.90 |
| O g | 0.3131 | 0.8772 | 0.1307 | 0.0061 | 0.0098 | 0.0250 | 0.0136 | 1.08 |
| O g | 0.3974 | 0.1513 | 0.2676 | 0.0067 | 0.0098 | 0.0236 | 0.0134 | 1.05 |
| O g | 0.2091 | 0.0280 | 0.8584 | 0.0068 | 0.0081 | 0.0092 | 0.0080 | 0.63 |
| O f | 0.5000 | 0.0000 | 0.5000 | 0.0052 | 0.0283 | 0.0465 | 0.0267 | 2.11 |
| Mn a | 0.0000 | 0.0000 | 0.0000 | 0.0049 | 0.0049 | 0.0080 | 0.0060 | 0.47 |
| Ag d | 0.6667 | 0.3333 | 0.5756 | 0.0118 | 0.0118 | 0.0322 | 0.0186 | 1.47 |

| T (K) | Mean U of B | Mean U of O | Mean U of Mn | Mean U of Ag |
| --- | --- | --- | --- | --- |
| 0 | 0.0029 | 0.0035 | 0.0015 | 0.0023 |
| 100 | 0.0047 | 0.0059 | 0.0025 | 0.0065 |
| 200 | 0.0073 | 0.0097 | 0.0042 | 0.0125 |
| 300 | 0.0101 | 0.0138 | 0.0060 | 0.0186 |
| 400 | 0.0129 | 0.0180 | 0.0078 | 0.0247 |
| 600 | 0.0188 | 0.0266 | 0.0116 | 0.0370 |
| 900 | 0.0277 | 0.0395 | 0.0173 | 0.0555 |

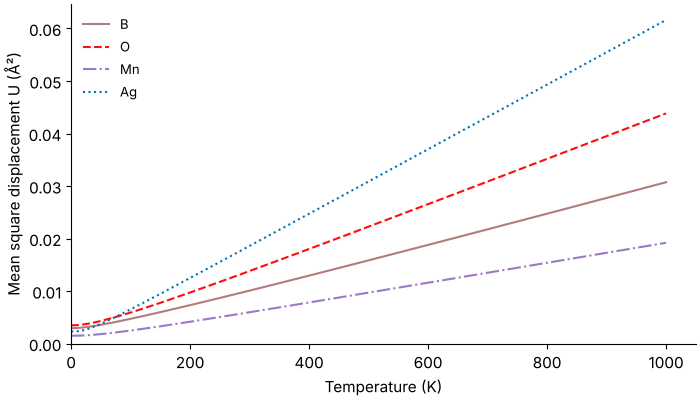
The harmonic mean square displacement along one direction in S1, averaged over directions and over each element's atoms. What remains at 0 K is zero-point motion.

### The strongest X-ray line, worked through

For 0 1 1, d = 4.1008 Å, so 2θ = 21.65° and sin θ/λ = 0.1219 per Å. Each element's sum is over its atoms in the calculated cell of 36, and holds their phases and thermal factors.

| Element | f (electrons) | Sum, real part | Imaginary part |
| --- | --- | --- | --- |
| B | 3.73 | 1.044 | 0.000 |
| O | 6.92 | 1.840 | 0.000 |
| Mn | 21.79 | 0.992 | 0.000 |
| Ag | 42.78 | 1.629 | 0.000 |

Adding f times each sum gives |F| = 107.9 electrons. The line's strength is |F|² times the number of equivalent reflections, 6, times the Lorentz and polarisation factor (1 + cos²2θ)/(sin²θ·cos θ) = 53.8. Neutrons have the same form without the factor 1 + cos²2θ.

### Lines

From 2θ = 3.1° to 70°, 88 distinct reflections reach 1% of the strongest for X-rays or for neutrons. Reflections that overlap are listed apart.

| h k l | d (Å) | 2θ (°) | Equivalents | X-ray F (electrons) | X-ray strength (strongest = 100) | Neutron F (fm) | Neutron strength (strongest = 100) |
| --- | --- | --- | --- | --- | --- | --- | --- |
| 1 0 0 | 8.1519 | 10.84 | 6 | 15.3 | 8.3 | 4.6 | 4.3 |
| 0 0 1 | 4.7448 | 18.69 | 2 | 7.7 | 0.2 | 31.1 | 22.1 |
| 1 1 0 | 4.7065 | 18.84 | 6 | 63.2 | 45.7 | 38.4 | 100.0 |
| 0 1 1 | 4.1008 | 21.65 | 6 | 107.9 | 100.0 | 22.2 | 25.3 |
| 1 0 1 | 4.1008 | 21.65 | 6 | 52.4 | 23.6 | 24.1 | 29.9 |
| 2 0 0 | 4.0760 | 21.79 | 6 | 21.7 | 4.0 | 10.2 | 5.3 |
| 1 1 1 | 3.3415 | 26.66 | 6 | 80.0 | 35.6 | 52.0 | 93.6 |
| 2 −1 1 | 3.3415 | 26.66 | 6 | 24.3 | 3.3 | 15.3 | 8.1 |
| 0 2 1 | 3.0918 | 28.85 | 6 | 21.1 | 2.1 | 56.7 | 95.6 |
| 2 0 1 | 3.0918 | 28.85 | 6 | 66.2 | 20.6 | 17.2 | 8.8 |
| 2 1 0 | 3.0811 | 28.96 | 6 | 20.6 | 2.0 | 11.5 | 3.9 |
| 3 0 0 | 2.7173 | 32.94 | 6 | 75.9 | 20.3 | 7.1 | 1.2 |
| 1 2 1 | 2.5841 | 34.69 | 6 | 132.0 | 55.0 | 67.3 | 95.5 |
| 2 1 1 | 2.5841 | 34.69 | 6 | 42.6 | 5.7 | 22.5 | 10.7 |
| 3 −2 1 | 2.5841 | 34.69 | 6 | 29.7 | 2.8 | 53.9 | 61.3 |
| 3 −1 1 | 2.5841 | 34.69 | 6 | 11.1 | 0.4 | 17.4 | 6.4 |
| 0 0 2 | 2.3724 | 37.89 | 2 | 34.4 | 1.0 | 20.6 | 2.5 |
| 0 3 1 | 2.3580 | 38.13 | 6 | 32.4 | 2.7 | 8.6 | 1.3 |
| 3 0 1 | 2.3580 | 38.13 | 6 | 70.7 | 12.8 | 47.1 | 39.4 |
| 2 2 0 | 2.3533 | 38.21 | 6 | 104.3 | 27.8 | 34.8 | 21.4 |
| 0 1 2 | 2.2779 | 39.53 | 6 | 34.6 | 2.8 | 4.1 | 0.3 |
| 1 0 2 | 2.2779 | 39.53 | 6 | 30.0 | 2.1 | 9.2 | 1.4 |
| 1 3 0 | 2.2609 | 39.84 | 6 | 47.8 | 5.3 | 40.7 | 27.2 |
| 3 1 0 | 2.2609 | 39.84 | 6 | 23.2 | 1.3 | 24.0 | 9.4 |
| 1 1 2 | 2.1185 | 42.64 | 6 | 63.4 | 8.0 | 21.4 | 6.7 |
| 2 −1 2 | 2.1185 | 42.64 | 6 | 52.8 | 5.6 | 6.1 | 0.5 |
| 2 2 1 | 2.1082 | 42.86 | 6 | 51.0 | 5.1 | 3.9 | 0.2 |
| 4 −2 1 | 2.1082 | 42.86 | 6 | 65.2 | 8.4 | 32.8 | 15.5 |
| 0 2 2 | 2.0504 | 44.13 | 6 | 69.4 | 8.9 | 14.3 | 2.8 |
| 2 0 2 | 2.0504 | 44.13 | 6 | 46.8 | 4.0 | 22.6 | 7.0 |
| 1 3 1 | 2.0411 | 44.35 | 6 | 50.7 | 4.7 | 34.4 | 16.0 |
| 3 1 1 | 2.0411 | 44.35 | 6 | 89.8 | 14.8 | 14.8 | 3.0 |
| 4 −1 1 | 2.0411 | 44.35 | 6 | 50.6 | 4.7 | 2.3 | 0.1 |
| 4 0 0 | 2.0380 | 44.42 | 6 | 17.3 | 0.5 | 20.0 | 5.4 |
| 1 2 2 | 1.8798 | 48.38 | 6 | 27.4 | 1.1 | 4.8 | 0.3 |
| 2 1 2 | 1.8798 | 48.38 | 6 | 44.4 | 3.0 | 3.7 | 0.2 |
| 3 −2 2 | 1.8798 | 48.38 | 6 | 95.8 | 13.8 | 82.2 | 79.0 |
| 3 −1 2 | 1.8798 | 48.38 | 6 | 23.2 | 0.8 | 12.4 | 1.8 |
| 0 4 1 | 1.8726 | 48.58 | 6 | 72.6 | 7.8 | 5.6 | 0.4 |
| 4 0 1 | 1.8726 | 48.58 | 6 | 13.9 | 0.3 | 50.7 | 29.8 |
| 2 3 0 | 1.8702 | 48.65 | 6 | 30.1 | 1.3 | 10.1 | 1.2 |
| 0 3 2 | 1.7871 | 51.07 | 6 | 43.9 | 2.6 | 15.9 | 2.7 |
| 3 0 2 | 1.7871 | 51.07 | 6 | 44.8 | 2.7 | 12.7 | 1.7 |
| 1 4 0 | 1.7789 | 51.32 | 6 | 93.0 | 11.4 | 20.8 | 4.6 |
| 4 1 0 | 1.7789 | 51.32 | 6 | 98.4 | 12.7 | 27.3 | 7.9 |
| 2 3 1 | 1.7399 | 52.56 | 6 | 39.3 | 1.9 | 27.5 | 7.7 |
| 5 −3 1 | 1.7399 | 52.56 | 6 | 82.1 | 8.4 | 27.5 | 7.7 |
| 5 −2 1 | 1.7399 | 52.56 | 6 | 45.1 | 2.5 | 37.4 | 14.3 |
| 2 2 2 | 1.6707 | 54.91 | 6 | 66.0 | 4.9 | 36.7 | 12.8 |
| 4 −2 2 | 1.6707 | 54.91 | 6 | 59.2 | 3.9 | 34.7 | 11.4 |
| 4 1 1 | 1.6657 | 55.09 | 6 | 5.0 | 0.0 | 38.4 | 13.9 |
| 5 −1 1 | 1.6657 | 55.09 | 6 | 32.7 | 1.2 | 8.0 | 0.6 |
| 1 3 2 | 1.6367 | 56.15 | 6 | 71.3 | 5.4 | 66.0 | 39.8 |
| 4 −3 2 | 1.6367 | 56.15 | 6 | 20.4 | 0.4 | 23.8 | 5.2 |
| 4 −1 2 | 1.6367 | 56.15 | 6 | 42.3 | 1.9 | 11.7 | 1.3 |
| 5 0 0 | 1.6304 | 56.39 | 6 | 8.6 | 0.1 | 35.6 | 11.5 |
| 3 3 0 | 1.5688 | 58.81 | 6 | 51.0 | 2.5 | 29.1 | 7.2 |
| 0 1 3 | 1.5527 | 59.49 | 6 | 66.1 | 4.1 | 13.7 | 1.6 |
| 1 0 3 | 1.5527 | 59.49 | 6 | 39.9 | 1.5 | 33.4 | 9.3 |
| 0 4 2 | 1.5459 | 59.77 | 6 | 6.7 | 0.0 | 38.2 | 12.1 |
| 4 0 2 | 1.5459 | 59.77 | 6 | 25.1 | 0.6 | 24.8 | 5.1 |
| 0 5 1 | 1.5419 | 59.94 | 6 | 10.3 | 0.1 | 18.4 | 2.8 |
| 5 0 1 | 1.5419 | 59.94 | 6 | 73.6 | 5.0 | 17.6 | 2.6 |
| 2 −1 3 | 1.4992 | 61.83 | 6 | 4.3 | 0.0 | 37.2 | 10.9 |
| 3 3 1 | 1.4895 | 62.28 | 6 | 46.8 | 1.9 | 40.5 | 12.8 |
| 6 −3 1 | 1.4895 | 62.28 | 6 | 40.9 | 1.4 | 25.3 | 5.0 |
| 2 0 3 | 1.4745 | 62.99 | 6 | 38.6 | 1.2 | 17.2 | 2.3 |
| 2 3 2 | 1.4687 | 63.27 | 6 | 36.7 | 1.1 | 14.7 | 1.7 |
| 3 2 2 | 1.4687 | 63.27 | 6 | 36.6 | 1.1 | 2.2 | 0.0 |
| 5 −3 2 | 1.4687 | 63.27 | 6 | 37.2 | 1.1 | 17.7 | 2.4 |
| 5 −2 2 | 1.4687 | 63.27 | 6 | 46.9 | 1.8 | 19.2 | 2.8 |
| 2 4 1 | 1.4653 | 63.43 | 6 | 9.8 | 0.1 | 12.3 | 1.2 |
| 4 2 1 | 1.4653 | 63.43 | 6 | 60.2 | 3.0 | 16.2 | 2.0 |
| 6 −4 1 | 1.4653 | 63.43 | 6 | 0.0 | 0.0 | 44.9 | 15.3 |
| 6 −2 1 | 1.4653 | 63.43 | 6 | 54.3 | 2.4 | 10.7 | 0.9 |
| 1 4 2 | 1.4232 | 65.53 | 6 | 31.7 | 0.8 | 15.4 | 1.7 |
| 4 1 2 | 1.4232 | 65.53 | 6 | 37.0 | 1.0 | 12.2 | 1.1 |
| 5 −4 2 | 1.4232 | 65.53 | 6 | 45.0 | 1.5 | 5.7 | 0.2 |
| 5 −1 2 | 1.4232 | 65.53 | 6 | 24.4 | 0.5 | 26.1 | 4.9 |
| 1 2 3 | 1.4071 | 66.38 | 6 | 53.5 | 2.1 | 2.3 | 0.0 |
| 2 1 3 | 1.4071 | 66.38 | 6 | 7.2 | 0.0 | 39.5 | 11.1 |
| 3 −2 3 | 1.4071 | 66.38 | 6 | 61.3 | 2.8 | 14.2 | 1.4 |
| 1 5 1 | 1.3990 | 66.82 | 6 | 51.7 | 1.9 | 6.4 | 0.3 |
| 6 −5 1 | 1.3990 | 66.82 | 6 | 82.2 | 4.9 | 54.5 | 21.0 |
| 3 0 3 | 1.3669 | 68.60 | 6 | 23.7 | 0.4 | 29.5 | 5.9 |
| 6 0 0 | 1.3587 | 69.08 | 6 | 79.1 | 4.3 | 39.1 | 10.3 |
| 0 5 2 | 1.3437 | 69.96 | 6 | 2.2 | 0.0 | 62.3 | 25.8 |
| 5 0 2 | 1.3437 | 69.96 | 6 | 44.3 | 1.3 | 43.6 | 12.6 |

## Limits

As a test, six supercells were drawn from the harmonic phonons' own distribution of displacements, with zero-point motion. This is the rms force that the harmonic constants miss in them, as a share of the whole, at the first of 100, 300 and 600 K where it passes 40%. The test's supercell is smaller than the phonons', and has harmonic constants of its own. A large share need not shift an element's mean frequency much.

| T (K) | All atoms of S1 | B | O | Mn | Ag |
| --- | --- | --- | --- | --- | --- |
| 600 | 31% | 28% | 33% | 28% | 50% |

Texture, absorption, anomalous scattering and diffuse scattering are left out. The neutron pattern is the nuclei's alone, with no magnetic lines. Neutrons are strongly absorbed by natural B, and that absorption is left out. With the force constants interpolated between the supercell's own wave vectors, S1 has imaginary modes down to 0.30i THz, which are left out of any sum that meets them. At q = (0, 1/2, 0) in the conventional cell's reciprocal axes, interpolation gives 0.21i THz, and a supercell that holds that wave vector gives 0.22i THz. So the potential has a weak instability there, and values that hang on the lowest modes are unsure. For Ag in S1 50% of the rms force isn't harmonic at 600 K, so that element's motion is rough from there. No separate long-range electric term is added to the phonons, so the splitting of longitudinal from transverse optical modes is missing at Γ and rough near it. Fluorescence from Mn would raise the background at this wavelength (copper Kα₁).
